# Thermal expansion and heat capacity: Ba3Ta4Ga13, polymorph S3

Ba3Ta4Ga13 is treated as an alloy, with no charges.

The phonons here are calculated in the learned interatomic potential that was used for the structure search.

A harmonic crystal doesn't expand. A real one does because its frequencies change with strain, so that straining it can lower the phonons' free energy at the cost of some elastic energy. Two routes are taken. The first expands to first order about the static structure, which gives every direction. The second finds the least of the free energy over several volumes, which also gives the bulk modulus against temperature, but it keeps the static shape of the cell at each volume. Neither includes the change of frequency that the phonons' own amplitudes bring.

Polymorph S3's values are those of ordering S3 (Cm, 40 atoms) alone. It stands for 100% of the weight at 300 K, which is its own and that of any other orderings that weren't calculated and are assigned to it. It is periodic, so disorder among the sites isn't included.

## Polymorph S3

The ordering (Cm, 40 atoms) was taken from DFT and relaxed again in the learned potential, since phonons need a structure at rest in the forces that are used. Its volume went from 21.457 to 21.711 Å³ per atom, a change of 1.2%, and the furthest that an atom moved within the cell was 0.086 Å. The conventional cell is then a = 48.039, b = 4.445 and c = 8.151 Å, with α = 90.0°, β = 93.7° and γ = 90.0°.

The force constants come from moving each of the 40 atoms of the primitive cell by ±0.02 Å along three axes, in a supercell of 1960 atoms whose shortest repeat is 36.5 Å. On a mesh of 16×8×2 wave vectors, which avoids Γ, the frequencies reach 7.82 THz and average 3.79 THz. The lowest is 0.27 THz, so none is imaginary.

The mesh's modes are spread as follows, per atom of the crystal. Each mode is divided among the elements by their shares of its kinetic energy.

| Frequency (THz) | All | Ga | Ba | Ta |
| --- | --- | --- | --- | --- |
| 0.26 to 0.52 | 0.0025 | 0.0011 | 0.0005 | 0.0010 |
| 0.52 to 0.78 | 0.0076 | 0.0034 | 0.0015 | 0.0028 |
| 0.78 to 1.04 | 0.0201 | 0.0112 | 0.0037 | 0.0053 |
| 1.04 to 1.30 | 0.0445 | 0.0285 | 0.0087 | 0.0073 |
| 1.30 to 1.56 | 0.0896 | 0.0570 | 0.0170 | 0.0157 |
| 1.56 to 1.83 | 0.1273 | 0.0769 | 0.0300 | 0.0205 |
| 1.83 to 2.09 | 0.1432 | 0.0700 | 0.0542 | 0.0189 |
| 2.09 to 2.35 | 0.1904 | 0.0958 | 0.0702 | 0.0244 |
| 2.35 to 2.61 | 0.1830 | 0.0983 | 0.0558 | 0.0289 |
| 2.61 to 2.87 | 0.1984 | 0.1124 | 0.0548 | 0.0312 |
| 2.87 to 3.13 | 0.2135 | 0.1354 | 0.0430 | 0.0351 |
| 3.13 to 3.39 | 0.1797 | 0.1069 | 0.0341 | 0.0387 |
| 3.39 to 3.65 | 0.1732 | 0.1062 | 0.0251 | 0.0419 |
| 3.65 to 3.91 | 0.1469 | 0.0881 | 0.0132 | 0.0455 |
| 3.91 to 4.17 | 0.1262 | 0.0753 | 0.0098 | 0.0410 |
| 4.17 to 4.43 | 0.1459 | 0.1019 | 0.0085 | 0.0355 |
| 4.43 to 4.69 | 0.1209 | 0.0870 | 0.0057 | 0.0282 |
| 4.69 to 4.96 | 0.1393 | 0.0939 | 0.0048 | 0.0406 |
| 4.96 to 5.22 | 0.1266 | 0.0899 | 0.0032 | 0.0335 |
| 5.22 to 5.48 | 0.0824 | 0.0677 | 0.0015 | 0.0132 |
| 5.48 to 5.74 | 0.0934 | 0.0798 | 0.0020 | 0.0115 |
| 5.74 to 6.00 | 0.0930 | 0.0783 | 0.0009 | 0.0138 |
| 6.00 to 6.26 | 0.1057 | 0.0925 | 0.0012 | 0.0120 |
| 6.26 to 6.52 | 0.0764 | 0.0596 | 0.0004 | 0.0164 |
| 6.52 to 6.78 | 0.0805 | 0.0629 | 0.0001 | 0.0175 |
| 6.78 to 7.04 | 0.0398 | 0.0304 | 0.0001 | 0.0094 |
| 7.30 to 7.56 | 0.0195 | 0.0155 | 0.0000 | 0.0041 |
| 7.56 to 7.82 | 0.0305 | 0.0241 | 0.0000 | 0.0063 |

### Heat capacity and entropy

With x = hν/kT, a mode adds k·x²eˣ/(eˣ − 1)² to the heat capacity, k[x/(eˣ − 1) − ln(1 − e⁻ˣ)] to the entropy, and hν/2 + kT ln(1 − e⁻ˣ) to the free energy. These are averaged over the mesh, and given per atom. The mean square frequency is 16.86 THz², which corresponds to a Debye temperature of (h/k)·√(5⟨ν²⟩/3) = 254 K.

| T (K) | Free energy (meV) | Energy (meV) | Entropy (k) | Cv (k) | Cv (J/(g K)) |
| --- | --- | --- | --- | --- | --- |
| 0 | 23.49 | 23.49 | 0.0000 | 0.0000 | 0.0000 |
| 30 | 23.34 | 23.92 | 0.2244 | 0.5650 | 0.0460 |
| 40 | 23.05 | 24.56 | 0.4376 | 0.9328 | 0.0760 |
| 50 | 22.57 | 25.51 | 0.6827 | 1.2684 | 0.1033 |
| 75 | 20.41 | 28.97 | 1.3248 | 1.8903 | 0.1539 |
| 100 | 16.90 | 33.48 | 1.9241 | 2.2607 | 0.1841 |
| 125 | 12.17 | 38.61 | 2.4544 | 2.4825 | 0.2021 |
| 150 | 6.37 | 44.12 | 2.9202 | 2.6213 | 0.2134 |
| 200 | −7.95 | 55.78 | 3.6981 | 2.7750 | 0.2260 |
| 250 | −25.28 | 67.92 | 4.3265 | 2.8521 | 0.2322 |
| 300 | −45.09 | 80.31 | 4.8507 | 2.8958 | 0.2358 |
| 350 | −66.98 | 92.85 | 5.2992 | 2.9227 | 0.2380 |
| 400 | −90.67 | 105.49 | 5.6908 | 2.9405 | 0.2394 |
| 450 | −115.95 | 118.18 | 6.0379 | 2.9528 | 0.2404 |
| 500 | −142.65 | 130.93 | 6.3494 | 2.9616 | 0.2412 |
| 600 | −199.77 | 156.50 | 6.8905 | 2.9733 | 0.2421 |
| 700 | −261.17 | 182.16 | 7.3494 | 2.9803 | 0.2427 |
| 800 | −326.26 | 207.86 | 7.7477 | 2.9849 | 0.2431 |
| 900 | −394.57 | 233.60 | 8.0995 | 2.9881 | 0.2433 |
| 1000 | −465.74 | 259.36 | 8.4144 | 2.9903 | 0.2435 |

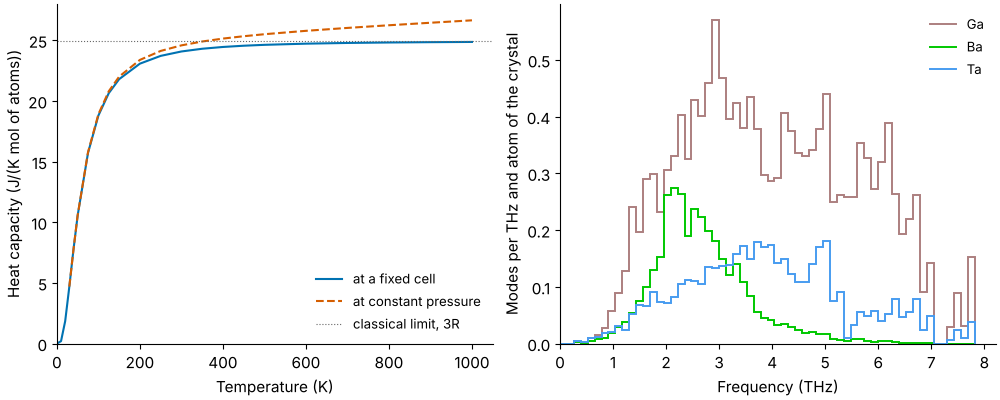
The lattice's heat capacity in S3 (left), and the density of the phonons from which it comes, divided among the elements by their shares of each mode's kinetic energy (right).

### Stiffness

The cell was strained by ±0.6% in each of the six Voigt directions, with shears as engineering strains, and its atoms were relaxed each time. x, y and z are the Cartesian axes in which the conventional cell's unit vectors are a = (−1.000, 0.000, 0.000), b = (0.000, 1.000, 0.000), c = (0.065, 0.000, −0.998). Stresses are in GPa, and positive in tension.

| Strain | xx | yy | zz | yz | xz | xy | Energy (meV/atom) | Largest shift (Å) |
| --- | --- | --- | --- | --- | --- | --- | --- | --- |
| +xx | 0.527 | 0.250 | 0.180 | 0.000 | 0.000 | 0.000 | 0.216 | 0.018 |
| −xx | −0.561 | −0.265 | −0.190 | 0.000 | −0.001 | 0.000 | 0.225 | 0.017 |
| +yy | 0.250 | 0.617 | 0.231 | 0.000 | 0.014 | 0.000 | 0.251 | 0.016 |
| −yy | −0.265 | −0.628 | −0.244 | 0.000 | −0.014 | 0.000 | 0.255 | 0.016 |
| +zz | 0.180 | 0.234 | 0.861 | 0.000 | −0.036 | 0.000 | 0.353 | 0.015 |
| −zz | −0.189 | −0.241 | −0.912 | 0.000 | 0.039 | 0.000 | 0.367 | 0.016 |
| +yz | −0.002 | −0.004 | −0.003 | 0.253 | 0.000 | 0.008 | 0.103 | 0.015 |
| −yz | −0.002 | −0.004 | −0.003 | −0.253 | 0.000 | −0.008 | 0.103 | 0.015 |
| +xz | −0.005 | 0.012 | −0.039 | 0.000 | 0.215 | 0.000 | 0.088 | 0.013 |
| −xz | −0.004 | −0.016 | 0.035 | 0.000 | −0.218 | 0.000 | 0.088 | 0.013 |
| +xy | −0.004 | −0.005 | −0.001 | 0.008 | 0.000 | 0.225 | 0.091 | 0.019 |
| −xy | −0.004 | −0.005 | −0.001 | −0.008 | 0.000 | −0.225 | 0.091 | 0.019 |

Each column of the stiffness is the difference between two such stresses over 0.012. So C₁₁ = (0.527 − (−0.561))/0.012 = 90.7 GPa. Making the matrix symmetric and giving it the relaxed structure's symmetry changes no entry by more than 0.1 GPa.

| C (GPa) | xx | yy | zz | yz | xz | xy |
| --- | --- | --- | --- | --- | --- | --- |
| xx | 90.7 | 42.9 | 30.8 | 0.0 | 0.0 | 0.0 |
| yy | 42.9 | 103.7 | 39.6 | 0.0 | 2.3 | 0.0 |
| zz | 30.8 | 39.6 | 147.7 | 0.0 | −6.2 | 0.0 |
| yz | 0.0 | 0.0 | 0.0 | 42.2 | 0.0 | 1.3 |
| xz | 0.0 | 2.3 | −6.2 | 0.0 | 36.1 | 0.0 |
| xy | 0.0 | 0.0 | 0.0 | 1.3 | 0.0 | 37.4 |

Its least eigenvalue is 35.3 GPa, so it resists every strain. Its inverse is the compliance S, and one over the sum of S's upper left nine entries is the static bulk modulus under even pressure, 61.3 GPa.

### Grüneisen parameters

The force constants were calculated again in each of the twelve strained cells. A mode with eigenvector e and angular frequency ω then has γᵢ = −⟨e|∂D/∂εᵢ|e⟩/(2ω²) = −∂ln ω/∂εᵢ, where D is the dynamical matrix, and its volume parameter is the mean of γ along x, y and z. The optical modes at Γ are these. Each tensor is given the relaxed structure's symmetry, since a supercell can have less. Modes within 0.005 THz share their mean.

| Mode | THz | Mostly | γ xx | γ yy | γ zz | γ volume |
| --- | --- | --- | --- | --- | --- | --- |
| 4 | 0.80 | Ga 47% | 3.34 | 0.69 | 1.72 | 1.92 |
| 5 | 0.85 | Ga 47% | 2.07 | 3.51 | 1.00 | 2.19 |
| 6 | 0.99 | Ga 63% | 2.35 | 0.53 | 2.77 | 1.88 |
| 7 | 1.10 | Ga 64% | 2.60 | 3.41 | 0.81 | 2.27 |
| 8 | 1.28 | Ga 51% | 4.57 | 1.71 | 1.14 | 2.47 |
| 9 | 1.33 | Ga 90% | 2.00 | 3.27 | −1.91 | 1.12 |
| 10 | 1.48 | Ga 57% | 1.76 | 0.11 | 4.81 | 2.23 |
| 11 | 1.58 | Ga 51% | 2.42 | −0.49 | 2.71 | 1.55 |
| 12 | 1.59 | Ga 68% | 2.34 | 1.22 | 1.21 | 1.59 |
| 13 | 1.69 | Ga 83% | 1.86 | 4.37 | 1.15 | 2.46 |
| 14 | 1.69 | Ga 80% | 1.86 | 4.37 | 1.15 | 2.46 |
| 15 | 1.75 | Ga 75% | 3.10 | 2.30 | 1.92 | 2.44 |
| 16 | 1.76 | Ga 74% | 3.16 | 0.78 | 2.67 | 2.20 |
| 17 | 1.93 | Ga 51% | 1.85 | 2.95 | 0.96 | 1.92 |
| 18 | 2.00 | Ba 58% | 2.50 | 3.07 | 1.66 | 2.41 |
| 19 | 2.00 | Ga 88% | 2.50 | 3.07 | 1.66 | 2.41 |
| 20 | 2.03 | Ba 47% | 1.03 | 2.23 | 2.22 | 1.83 |
| 21 | 2.07 | Ba 53% | 3.17 | 1.62 | 2.58 | 2.46 |
| 22 | 2.12 | Ba 64% | 2.55 | 2.67 | 2.00 | 2.40 |
| 23 | 2.19 | Ba 53% | 2.15 | 2.22 | 1.61 | 2.00 |
| 24 | 2.19 | Ga 41% | 2.15 | 2.22 | 1.61 | 2.00 |
| 25 | 2.23 | Ga 95% | 2.65 | 1.77 | 1.44 | 1.95 |
| 26 | 2.26 | Ba 66% | 2.36 | 1.55 | 0.93 | 1.61 |
| 27 | 2.31 | Ba 64% | 1.72 | 1.67 | 1.55 | 1.64 |
| 28 | 2.38 | Ga 52% | 1.42 | 1.39 | 1.00 | 1.27 |
| 29 | 2.46 | Ba 50% | 2.00 | 2.62 | 1.56 | 2.06 |
| 30 | 2.46 | Ba 47% | 2.00 | 2.62 | 1.56 | 2.06 |
| 31 | 2.48 | Ga 59% | 2.45 | 1.89 | 1.24 | 1.86 |
| 32 | 2.52 | Ba 53% | 1.15 | 2.80 | 1.96 | 1.97 |
| 33 | 2.60 | Ga 84% | 2.86 | 1.97 | 1.19 | 2.01 |
| 34 | 2.61 | Ga 43% | 1.72 | 2.31 | 1.48 | 1.84 |
| 35 | 2.61 | Ga 61% | 1.72 | 2.31 | 1.48 | 1.84 |
| 36 | 2.68 | Ga 51% | 2.57 | 3.13 | 0.76 | 2.15 |
| 37 | 2.73 | Ga 47% | 1.15 | 2.25 | 0.15 | 1.18 |
| 38 | 2.74 | Ga 52% | 2.69 | 1.40 | 1.47 | 1.85 |
| 39 | 2.77 | Ga 44% | 1.49 | 2.96 | 0.44 | 1.63 |
| 40 | 2.78 | Ga 51% | 2.14 | 1.43 | 1.16 | 1.58 |
| 41 | 2.84 | Ga 69% | 0.99 | 1.71 | 2.47 | 1.72 |
| 42 | 2.87 | Ga 82% | 2.08 | 3.32 | 0.04 | 1.81 |
| 43 | 2.91 | Ga 64% | 2.59 | 1.75 | 1.41 | 1.92 |
| 44 | 2.96 | Ta 45% | 1.04 | 2.96 | 0.82 | 1.61 |
| 45 | 2.99 | Ga 70% | 1.31 | 0.62 | 0.70 | 0.87 |
| 46 | 3.00 | Ga 68% | 1.61 | 3.15 | 0.37 | 1.71 |
| 47 | 3.01 | Ga 64% | 2.51 | 2.51 | 0.86 | 1.96 |
| 48 | 3.02 | Ga 68% | 2.51 | 2.51 | 0.86 | 1.96 |
| 49 | 3.06 | Ga 51% | 1.77 | 2.93 | 0.35 | 1.68 |
| 50 | 3.07 | Ga 73% | 1.27 | 1.55 | 1.99 | 1.60 |
| 51 | 3.11 | Ga 53% | 2.48 | 1.97 | 1.26 | 1.91 |
| 52 | 3.15 | Ga 80% | 1.78 | 2.05 | 1.52 | 1.78 |
| 53 | 3.19 | Ga 62% | 1.88 | 1.80 | 1.55 | 1.74 |
| 54 | 3.25 | Ga 71% | 1.15 | 1.54 | 1.80 | 1.50 |
| 55 | 3.31 | Ga 59% | 1.71 | 0.31 | 0.81 | 0.94 |
| 56 | 3.33 | Ga 63% | 2.33 | 3.04 | 1.14 | 2.17 |
| 57 | 3.39 | Ba 51% | 1.96 | 1.15 | 2.23 | 1.78 |
| 58 | 3.48 | Ga 51% | 1.86 | 1.40 | 2.02 | 1.76 |
| 59 | 3.51 | Ga 50% | 1.25 | 1.11 | 1.86 | 1.41 |
| 60 | 3.56 | Ga 72% | 0.89 | 2.97 | 0.25 | 1.37 |
| 61 | 3.58 | Ga 67% | 1.81 | 1.43 | 1.24 | 1.49 |
| 62 | 3.60 | Ga 74% | 1.25 | 1.75 | 1.81 | 1.60 |
| 63 | 3.66 | Ga 76% | 1.37 | 1.48 | 1.85 | 1.57 |
| 64 | 3.69 | Ga 64% | 1.38 | 2.40 | 0.48 | 1.42 |
| 65 | 3.73 | Ga 59% | 1.07 | 1.39 | 1.40 | 1.29 |
| 66 | 3.76 | Ga 72% | 1.42 | 1.21 | 0.31 | 0.98 |
| 67 | 3.77 | Ta 60% | 1.18 | 0.83 | 1.23 | 1.08 |
| 68 | 3.96 | Ga 71% | 1.03 | 2.50 | 1.22 | 1.59 |
| 69 | 3.96 | Ga 56% | 1.03 | 2.50 | 1.22 | 1.59 |
| 70 | 4.01 | Ta 51% | 0.94 | 1.03 | 1.77 | 1.25 |
| 71 | 4.07 | Ga 69% | 1.07 | 1.42 | 1.37 | 1.29 |
| 72 | 4.16 | Ta 64% | 0.89 | 1.81 | 1.60 | 1.43 |
| 73 | 4.16 | Ga 64% | 0.89 | 1.81 | 1.60 | 1.43 |
| 74 | 4.21 | Ga 76% | −0.12 | 1.88 | 1.75 | 1.17 |
| 75 | 4.26 | Ga 63% | 1.18 | 1.28 | 1.86 | 1.44 |
| 76 | 4.27 | Ta 56% | 1.12 | 0.47 | 1.82 | 1.14 |
| 77 | 4.30 | Ga 50% | 1.18 | 1.00 | 2.19 | 1.46 |
| 78 | 4.52 | Ga 58% | 1.79 | 1.16 | 1.73 | 1.56 |
| 79 | 4.53 | Ga 75% | 0.80 | 2.22 | 0.50 | 1.18 |
| 80 | 4.56 | Ga 44% | 1.07 | 0.70 | 2.32 | 1.36 |
| 81 | 4.64 | Ga 58% | 0.52 | 2.83 | 1.00 | 1.45 |
| 82 | 4.70 | Ga 82% | 1.54 | 0.67 | 2.94 | 1.72 |
| 83 | 4.78 | Ga 69% | 1.53 | 0.82 | 2.26 | 1.53 |
| 84 | 4.81 | Ga 87% | 1.34 | 0.79 | 2.78 | 1.64 |
| 85 | 4.87 | Ga 70% | 1.05 | 0.87 | 2.94 | 1.62 |
| 86 | 4.92 | Ta 78% | 0.70 | 0.26 | 2.28 | 1.08 |
| 87 | 4.94 | Ga 70% | 0.79 | 1.44 | 1.82 | 1.35 |
| 88 | 4.95 | Ta 65% | 0.79 | 1.44 | 1.82 | 1.35 |
| 89 | 5.01 | Ga 54% | 0.65 | 2.26 | 0.50 | 1.14 |
| 90 | 5.02 | Ga 94% | 0.64 | 3.42 | 1.59 | 1.89 |
| 91 | 5.05 | Ga 93% | 0.72 | 3.49 | 1.43 | 1.88 |
| 92 | 5.11 | Ga 73% | 2.75 | 0.47 | 1.46 | 1.56 |
| 93 | 5.19 | Ga 82% | 1.51 | 1.16 | 2.09 | 1.59 |
| 94 | 5.23 | Ga 100% | 0.47 | 3.32 | 1.39 | 1.72 |
| 95 | 5.27 | Ga 91% | 1.27 | 1.27 | 2.23 | 1.59 |
| 96 | 5.30 | Ga 99% | 0.72 | 2.86 | 1.72 | 1.77 |
| 97 | 5.31 | Ga 60% | 1.14 | 0.49 | 1.94 | 1.19 |
| 98 | 5.40 | Ga 93% | 1.42 | 0.94 | 2.65 | 1.67 |
| 99 | 5.44 | Ga 96% | 1.30 | 0.73 | 2.79 | 1.61 |
| 100 | 5.50 | Ga 89% | 1.30 | 1.00 | 1.92 | 1.41 |
| 101 | 5.53 | Ga 96% | 1.70 | 0.54 | 2.58 | 1.61 |
| 102 | 5.61 | Ga 85% | 1.11 | 1.34 | 1.79 | 1.42 |
| 103 | 5.65 | Ga 68% | 1.08 | 0.98 | 1.40 | 1.16 |
| 104 | 5.81 | Ga 73% | 1.31 | 0.68 | 1.68 | 1.22 |
| 105 | 5.88 | Ga 72% | 0.55 | 2.10 | 0.49 | 1.04 |
| 106 | 5.89 | Ga 75% | 0.94 | 1.02 | 1.14 | 1.03 |
| 107 | 6.08 | Ga 80% | 1.12 | 0.29 | 1.29 | 0.90 |
| 108 | 6.12 | Ga 88% | 0.70 | 0.29 | 2.90 | 1.30 |
| 109 | 6.17 | Ga 94% | 0.59 | 2.72 | 0.78 | 1.36 |
| 110 | 6.27 | Ga 96% | 0.89 | 0.95 | 2.90 | 1.58 |
| 111 | 6.30 | Ga 88% | 0.67 | 0.98 | 3.05 | 1.57 |
| 112 | 6.31 | Ga 91% | 0.72 | 1.04 | 3.34 | 1.70 |
| 113 | 6.48 | Ga 83% | 1.42 | 0.64 | 2.23 | 1.43 |
| 114 | 6.49 | Ga 82% | 0.62 | 2.29 | 0.85 | 1.25 |
| 115 | 6.51 | Ga 82% | 0.51 | 0.81 | 3.53 | 1.62 |
| 116 | 6.56 | Ga 84% | 0.50 | 2.30 | 0.63 | 1.14 |
| 117 | 6.74 | Ga 75% | 0.58 | 2.23 | 0.93 | 1.25 |
| 118 | 6.98 | Ga 70% | 0.76 | 1.89 | 0.95 | 1.20 |
| 119 | 7.36 | Ga 83% | 0.32 | 0.57 | 3.11 | 1.34 |
| 120 | 7.69 | Ga 82% | 0.39 | 0.58 | 2.82 | 1.26 |

Over the whole mesh, with the branches numbered by frequency at each wave vector:

| Branch | Range (THz) | Mean γ | Its standard deviation | Heat capacity at 300 K (k) | Mostly |
| --- | --- | --- | --- | --- | --- |
| 1 | 0.27 to 1.27 | 1.11 | 0.68 | 0.998 | Ga 61% |
| 2 | 0.33 to 1.41 | 1.10 | 0.68 | 0.997 | Ga 66% |
| 3 | 0.51 to 1.55 | 0.74 | 1.06 | 0.996 | Ga 59% |
| 4 | 0.72 to 1.62 | 1.20 | 0.73 | 0.996 | Ga 64% |
| 5 | 0.75 to 1.65 | 1.48 | 0.54 | 0.996 | Ga 65% |
| 6 | 1.05 to 1.69 | 1.34 | 0.58 | 0.995 | Ga 61% |
| 7 | 1.16 to 1.77 | 0.94 | 1.05 | 0.995 | Ga 61% |
| 8 | 1.25 to 1.80 | 1.13 | 0.65 | 0.995 | Ga 55% |
| 9 | 1.33 to 1.87 | 1.40 | 0.51 | 0.994 | Ga 57% |
| 10 | 1.45 to 1.93 | 1.56 | 0.41 | 0.994 | Ga 54% |
| 11 | 1.52 to 1.98 | 1.56 | 0.48 | 0.993 | Ga 55% |
| 12 | 1.57 to 2.00 | 1.60 | 0.38 | 0.993 | Ga 53% |
| 13 | 1.66 to 2.03 | 1.68 | 0.36 | 0.993 | Ga 52% |
| 14 | 1.68 to 2.06 | 1.78 | 0.29 | 0.992 | Ga 53% |
| 15 | 1.76 to 2.12 | 1.70 | 0.38 | 0.992 | Ga 50% |
| 16 | 1.81 to 2.15 | 1.69 | 0.43 | 0.991 | Ga 49% |
| 17 | 1.89 to 2.18 | 1.89 | 0.24 | 0.991 | Ga 48% |
| 18 | 1.95 to 2.21 | 1.94 | 0.27 | 0.991 | Ga 50% |
| 19 | 1.98 to 2.23 | 2.02 | 0.35 | 0.990 | Ga 48% |
| 20 | 2.03 to 2.26 | 1.90 | 0.21 | 0.990 | Ga 52% |
| 21 | 2.05 to 2.31 | 2.02 | 0.27 | 0.990 | Ga 54% |
| 22 | 2.11 to 2.35 | 1.88 | 0.29 | 0.989 | Ga 50% |
| 23 | 2.15 to 2.39 | 1.97 | 0.30 | 0.989 | Ga 51% |
| 24 | 2.17 to 2.43 | 1.78 | 0.33 | 0.989 | Ga 51% |
| 25 | 2.18 to 2.47 | 1.88 | 0.26 | 0.988 | Ga 50% |
| 26 | 2.25 to 2.50 | 1.77 | 0.22 | 0.988 | Ga 54% |
| 27 | 2.27 to 2.53 | 1.77 | 0.23 | 0.988 | Ga 52% |
| 28 | 2.32 to 2.55 | 1.77 | 0.20 | 0.987 | Ga 53% |
| 29 | 2.37 to 2.56 | 1.84 | 0.19 | 0.987 | Ga 57% |
| 30 | 2.46 to 2.59 | 1.67 | 0.16 | 0.987 | Ga 55% |
| 31 | 2.49 to 2.63 | 1.71 | 0.17 | 0.986 | Ga 54% |
| 32 | 2.51 to 2.66 | 1.82 | 0.17 | 0.986 | Ga 54% |
| 33 | 2.56 to 2.68 | 1.77 | 0.17 | 0.986 | Ga 55% |
| 34 | 2.60 to 2.74 | 1.82 | 0.19 | 0.985 | Ga 56% |
| 35 | 2.62 to 2.77 | 1.82 | 0.15 | 0.985 | Ga 57% |
| 36 | 2.66 to 2.81 | 1.81 | 0.18 | 0.984 | Ga 54% |
| 37 | 2.70 to 2.84 | 1.71 | 0.12 | 0.984 | Ga 57% |
| 38 | 2.72 to 2.86 | 1.68 | 0.16 | 0.984 | Ga 57% |
| 39 | 2.74 to 2.90 | 1.69 | 0.14 | 0.983 | Ga 59% |
| 40 | 2.78 to 2.92 | 1.66 | 0.17 | 0.983 | Ga 60% |
| 41 | 2.84 to 2.95 | 1.71 | 0.14 | 0.983 | Ga 62% |
| 42 | 2.86 to 2.97 | 1.75 | 0.14 | 0.982 | Ga 65% |
| 43 | 2.89 to 2.99 | 1.72 | 0.15 | 0.982 | Ga 63% |
| 44 | 2.91 to 3.02 | 1.75 | 0.16 | 0.982 | Ga 64% |
| 45 | 2.95 to 3.05 | 1.63 | 0.13 | 0.981 | Ga 61% |
| 46 | 2.98 to 3.09 | 1.67 | 0.18 | 0.981 | Ga 61% |
| 47 | 2.99 to 3.13 | 1.68 | 0.20 | 0.980 | Ga 62% |
| 48 | 3.02 to 3.15 | 1.70 | 0.16 | 0.980 | Ga 64% |
| 49 | 3.05 to 3.22 | 1.74 | 0.16 | 0.979 | Ga 64% |
| 50 | 3.07 to 3.24 | 1.66 | 0.19 | 0.979 | Ga 61% |
| 51 | 3.10 to 3.26 | 1.69 | 0.18 | 0.979 | Ga 61% |
| 52 | 3.15 to 3.32 | 1.67 | 0.14 | 0.978 | Ga 63% |
| 53 | 3.19 to 3.35 | 1.64 | 0.14 | 0.977 | Ga 58% |
| 54 | 3.23 to 3.39 | 1.56 | 0.18 | 0.977 | Ga 59% |
| 55 | 3.27 to 3.41 | 1.62 | 0.20 | 0.977 | Ga 59% |
| 56 | 3.31 to 3.43 | 1.54 | 0.19 | 0.976 | Ga 59% |
| 57 | 3.34 to 3.46 | 1.52 | 0.22 | 0.976 | Ga 55% |
| 58 | 3.38 to 3.50 | 1.60 | 0.23 | 0.975 | Ga 55% |
| 59 | 3.41 to 3.52 | 1.59 | 0.23 | 0.974 | Ga 59% |
| 60 | 3.47 to 3.56 | 1.64 | 0.22 | 0.974 | Ga 62% |
| 61 | 3.50 to 3.59 | 1.64 | 0.19 | 0.973 | Ga 67% |
| 62 | 3.55 to 3.64 | 1.65 | 0.18 | 0.973 | Ga 67% |
| 63 | 3.57 to 3.70 | 1.61 | 0.20 | 0.972 | Ga 65% |
| 64 | 3.61 to 3.73 | 1.48 | 0.21 | 0.972 | Ga 64% |
| 65 | 3.66 to 3.76 | 1.43 | 0.21 | 0.971 | Ga 61% |
| 66 | 3.71 to 3.82 | 1.37 | 0.19 | 0.970 | Ga 61% |
| 67 | 3.74 to 3.85 | 1.25 | 0.17 | 0.970 | Ga 57% |
| 68 | 3.79 to 3.94 | 1.36 | 0.16 | 0.969 | Ga 58% |
| 69 | 3.85 to 3.96 | 1.42 | 0.15 | 0.968 | Ga 58% |
| 70 | 3.89 to 4.00 | 1.35 | 0.16 | 0.968 | Ga 55% |
| 71 | 3.93 to 4.07 | 1.31 | 0.14 | 0.967 | Ga 56% |
| 72 | 3.98 to 4.14 | 1.29 | 0.16 | 0.966 | Ga 55% |
| 73 | 4.05 to 4.19 | 1.30 | 0.14 | 0.965 | Ga 60% |
| 74 | 4.08 to 4.22 | 1.40 | 0.16 | 0.964 | Ga 67% |
| 75 | 4.12 to 4.27 | 1.44 | 0.16 | 0.963 | Ga 68% |
| 76 | 4.16 to 4.33 | 1.47 | 0.18 | 0.962 | Ga 71% |
| 77 | 4.21 to 4.35 | 1.47 | 0.20 | 0.962 | Ga 70% |
| 78 | 4.26 to 4.50 | 1.53 | 0.19 | 0.961 | Ga 72% |
| 79 | 4.26 to 4.53 | 1.42 | 0.13 | 0.960 | Ga 66% |
| 80 | 4.33 to 4.59 | 1.55 | 0.17 | 0.959 | Ga 74% |
| 81 | 4.38 to 4.65 | 1.54 | 0.17 | 0.958 | Ga 76% |
| 82 | 4.41 to 4.69 | 1.56 | 0.16 | 0.957 | Ga 74% |
| 83 | 4.47 to 4.77 | 1.46 | 0.17 | 0.956 | Ga 68% |
| 84 | 4.50 to 4.83 | 1.51 | 0.17 | 0.955 | Ga 71% |
| 85 | 4.57 to 4.86 | 1.40 | 0.17 | 0.954 | Ga 68% |
| 86 | 4.62 to 4.91 | 1.40 | 0.14 | 0.954 | Ga 69% |
| 87 | 4.69 to 4.92 | 1.40 | 0.20 | 0.952 | Ga 69% |
| 88 | 4.73 to 4.96 | 1.39 | 0.18 | 0.952 | Ga 68% |
| 89 | 4.77 to 5.01 | 1.44 | 0.19 | 0.951 | Ga 69% |
| 90 | 4.85 to 5.02 | 1.42 | 0.24 | 0.950 | Ga 72% |
| 91 | 4.87 to 5.04 | 1.44 | 0.26 | 0.949 | Ga 72% |
| 92 | 4.95 to 5.11 | 1.47 | 0.21 | 0.948 | Ga 72% |
| 93 | 5.00 to 5.17 | 1.25 | 0.18 | 0.947 | Ga 64% |
| 94 | 5.02 to 5.21 | 1.45 | 0.21 | 0.946 | Ga 75% |
| 95 | 5.11 to 5.27 | 1.54 | 0.19 | 0.945 | Ga 79% |
| 96 | 5.17 to 5.30 | 1.24 | 0.12 | 0.943 | Ga 64% |
| 97 | 5.27 to 5.34 | 1.40 | 0.10 | 0.942 | Ga 72% |
| 98 | 5.34 to 5.52 | 1.63 | 0.12 | 0.940 | Ga 95% |
| 99 | 5.39 to 5.55 | 1.63 | 0.14 | 0.939 | Ga 93% |
| 100 | 5.50 to 5.63 | 1.27 | 0.15 | 0.936 | Ga 80% |
| 101 | 5.54 to 5.72 | 1.42 | 0.17 | 0.935 | Ga 87% |
| 102 | 5.61 to 5.76 | 1.48 | 0.18 | 0.934 | Ga 88% |
| 103 | 5.65 to 5.80 | 1.44 | 0.22 | 0.932 | Ga 84% |
| 104 | 5.77 to 5.88 | 1.39 | 0.19 | 0.931 | Ga 86% |
| 105 | 5.81 to 5.91 | 1.31 | 0.16 | 0.929 | Ga 84% |
| 106 | 5.90 to 6.04 | 1.23 | 0.17 | 0.927 | Ga 81% |
| 107 | 6.01 to 6.12 | 1.21 | 0.31 | 0.925 | Ga 85% |
| 108 | 6.06 to 6.20 | 1.50 | 0.20 | 0.924 | Ga 90% |
| 109 | 6.08 to 6.22 | 1.61 | 0.15 | 0.923 | Ga 92% |
| 110 | 6.16 to 6.27 | 1.47 | 0.08 | 0.922 | Ga 84% |
| 111 | 6.22 to 6.38 | 1.33 | 0.15 | 0.920 | Ga 79% |
| 112 | 6.27 to 6.42 | 1.34 | 0.15 | 0.919 | Ga 74% |
| 113 | 6.35 to 6.57 | 1.37 | 0.06 | 0.915 | Ga 81% |
| 114 | 6.44 to 6.71 | 1.41 | 0.11 | 0.913 | Ga 81% |
| 115 | 6.54 to 6.72 | 1.25 | 0.10 | 0.911 | Ga 79% |
| 116 | 6.56 to 6.79 | 1.30 | 0.15 | 0.910 | Ga 77% |
| 117 | 6.72 to 6.90 | 1.47 | 0.13 | 0.907 | Ga 78% |
| 118 | 6.98 to 7.04 | 1.28 | 0.06 | 0.901 | Ga 74% |
| 119 | 7.36 to 7.62 | 1.33 | 0.01 | 0.888 | Ga 78% |
| 120 | 7.69 to 7.82 | 1.28 | 0.01 | 0.881 | Ga 80% |

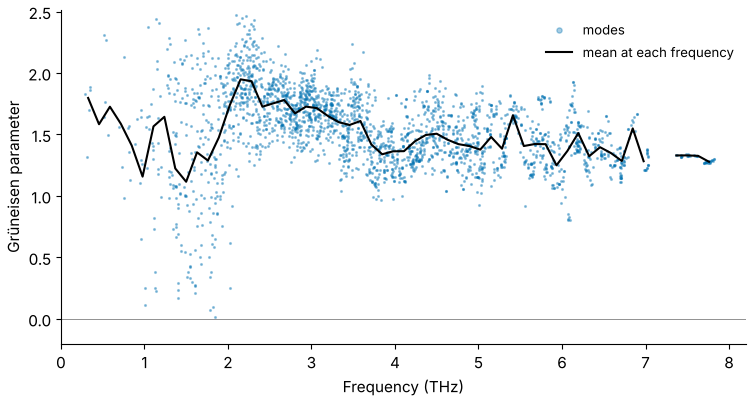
The volume Grüneisen parameters of 2,500 modes of S3 picked at random from the mesh, of which 17 lie outside the plot. A positive one softens as the crystal swells. Modes with a negative one hold 0.6% of the heat capacity at 300 K.

### Expansion to first order

Warming at a fixed cell builds up a thermal pressure, positive in compression, whose slope with temperature is Σ c·γᵢ/V over the modes, where c is a mode's heat capacity. Letting the cell yield turns that into α = S·Σ c·γ/V. At 300 K, Cv = 2.8958 k per atom and V = 21.711 Å³ per atom, so Cv/V = 1.8415 MPa/K.

| Direction | γ, weighted by heat capacity | Thermal pressure's slope (MPa/K) | α (10⁻⁶/K) |
| --- | --- | --- | --- |
| xx | 1.423 | 2.621 | 17.06 |
| yy | 1.583 | 2.915 | 16.33 |
| zz | 1.594 | 2.936 | 12.11 |
| yz | 0.000 | 0.000 | 0.00 |
| xz | 0.061 | 0.112 | 4.13 |
| xy | 0.000 | 0.000 | 0.00 |

The first three add up to a volume coefficient of 45.5×10⁻⁶/K, and the shears are engineering strains. The tensor's principal values are 11.4, 16.3, 17.8×10⁻⁶/K. Zero-point motion alone swells the static cell by 0.41% in volume. The heat capacity at constant pressure adds T·V·α·C·α, which is 0.0605 k per atom at 300 K.

| T (K) | γ = αBV/Cv | α along a (10⁻⁶/K) | along b | along c | α volume | Volume over the static one (%) | Cp (J/(K mol of atoms)) |
| --- | --- | --- | --- | --- | --- | --- | --- |
| 30 | 1.610 | 4.89 | 2.66 | 1.77 | 9.43 | 0.417 | 4.700 |
| 40 | 1.608 | 7.59 | 4.81 | 3.00 | 15.55 | 0.430 | 7.763 |
| 50 | 1.594 | 9.71 | 6.83 | 4.26 | 20.96 | 0.448 | 10.564 |
| 75 | 1.563 | 12.99 | 10.53 | 6.90 | 30.62 | 0.514 | 15.774 |
| 100 | 1.544 | 14.64 | 12.70 | 8.63 | 36.19 | 0.598 | 18.902 |
| 125 | 1.534 | 15.54 | 13.98 | 9.73 | 39.48 | 0.693 | 20.798 |
| 150 | 1.528 | 16.07 | 14.78 | 10.43 | 41.51 | 0.794 | 22.004 |
| 200 | 1.521 | 16.63 | 15.65 | 11.23 | 43.75 | 1.008 | 23.382 |
| 250 | 1.517 | 16.90 | 16.08 | 11.63 | 44.87 | 1.230 | 24.121 |
| 300 | 1.516 | 17.06 | 16.33 | 11.86 | 45.50 | 1.456 | 24.580 |
| 350 | 1.514 | 17.15 | 16.48 | 12.01 | 45.89 | 1.685 | 24.898 |
| 400 | 1.514 | 17.21 | 16.58 | 12.10 | 46.14 | 1.915 | 25.139 |
| 450 | 1.513 | 17.25 | 16.65 | 12.17 | 46.32 | 2.146 | 25.334 |
| 500 | 1.513 | 17.28 | 16.70 | 12.21 | 46.45 | 2.378 | 25.499 |
| 600 | 1.512 | 17.32 | 16.77 | 12.28 | 46.62 | 2.843 | 25.778 |
| 700 | 1.512 | 17.34 | 16.81 | 12.31 | 46.72 | 3.310 | 26.019 |
| 800 | 1.512 | 17.36 | 16.83 | 12.34 | 46.78 | 3.777 | 26.238 |
| 900 | 1.512 | 17.37 | 16.85 | 12.36 | 46.83 | 4.246 | 26.445 |
| 1000 | 1.512 | 17.38 | 16.86 | 12.37 | 46.86 | 4.714 | 26.644 |

Under 30 K the mesh is too coarse for the few modes that count.

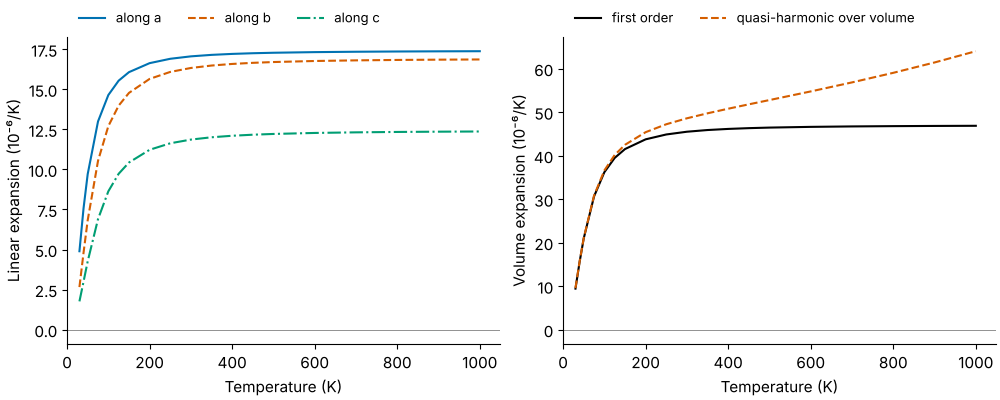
The coefficients of thermal expansion of S3, along the conventional cell's axes to first order (left) and of its volume (right). The quasi-harmonic curve ends where its least free energy leaves the volumes in the fit, or at 1,000 K.

### The quasi-harmonic approximation over volume

At each of these volumes the cell's shape and the atoms were relaxed in the static potential, and the phonons were calculated again. Energies are in meV per atom, the static one being measured from the static minimum.

| Change (%) | Volume (Å³/atom) | Static energy | Static pressure (GPa) | Lowest mode (THz) | Mean (THz) | Phonons' free energy at 0 K | 300 K | 600 K | 900 K | In the fit |
| --- | --- | --- | --- | --- | --- | --- | --- | --- | --- | --- |
| −3.5 | 20.951 | 5.48 | 2.389 | 0.28 | 3.979 | 24.69 | −41.01 | −191.81 | −382.70 | yes |
| −2.0 | 21.276 | 1.74 | 1.307 | 0.28 | 3.896 | 24.17 | −42.72 | −195.15 | −387.68 | yes |
| −1.0 | 21.494 | 0.42 | 0.635 | 0.28 | 3.842 | 23.84 | −43.86 | −197.37 | −390.99 | yes |
| 0.0 | 21.711 | 0.00 | 0.000 | 0.28 | 3.786 | 23.49 | −45.09 | −199.77 | −394.57 | yes |
| 1.0 | 21.928 | 0.41 | −0.592 | 0.27 | 3.732 | 23.15 | −46.31 | −202.16 | −398.14 | yes |
| 2.0 | 22.145 | 1.59 | −1.149 | 0.27 | 3.680 | 22.83 | −47.47 | −204.42 | −401.51 | yes |
| 3.5 | 22.471 | 4.72 | −1.920 | 0.26 | 3.604 | 22.36 | −49.26 | −207.92 | −406.74 | yes |
| 5.0 | 22.796 | 9.35 | −2.620 | 0.25 | 3.530 | 21.90 | −51.03 | −211.39 | −411.94 | yes |
| 7.0 | 23.230 | 17.60 | −3.448 | 0.24 | 3.436 | 21.32 | −53.39 | −216.02 | −418.86 | yes |
| 9.5 | 23.773 | 30.82 | −4.330 | 0.22 | 3.325 | 20.63 | −56.38 | −221.90 | −427.64 | yes |

The static energy is fitted by a third-order Birch–Murnaghan curve, which gives the calculated pressures within 0.02 GPa, and the phonons' free energy by a parabola, which misses it at 300 K by at most 0.056 meV per atom. Their sum F is least at the equilibrium volume. There B = V·∂²F/∂V², α = (∂s/∂V)/B with s the entropy, and Cp = Cv + T·V·B·α².

| T (K) | Volume (Å³/atom) | B (GPa) | α volume (10⁻⁶/K) | The same to first order | Cp (J/(K mol of atoms)) |
| --- | --- | --- | --- | --- | --- |
| 0 | 21.7982 | 60.4 | 0.0 | 0.0 | 0.000 |
| 50 | 21.8067 | 60.2 | 21.0 | 21.0 | 10.653 |
| 75 | 21.8208 | 59.8 | 30.8 | 30.6 | 15.861 |
| 100 | 21.8391 | 59.5 | 36.6 | 36.2 | 18.980 |
| 125 | 21.8603 | 59.1 | 40.2 | 39.5 | 20.866 |
| 150 | 21.8829 | 58.7 | 42.5 | 41.5 | 22.065 |
| 200 | 21.9316 | 57.9 | 45.4 | 43.7 | 23.435 |
| 250 | 21.9824 | 57.1 | 47.2 | 44.9 | 24.175 |
| 300 | 22.0353 | 56.3 | 48.6 | 45.5 | 24.639 |
| 350 | 22.0889 | 55.5 | 49.7 | 45.9 | 24.969 |
| 400 | 22.1447 | 54.7 | 50.8 | 46.1 | 25.227 |
| 450 | 22.2018 | 53.9 | 51.8 | 46.3 | 25.443 |
| 500 | 22.2597 | 53.0 | 52.8 | 46.4 | 25.635 |
| 600 | 22.3796 | 51.4 | 54.8 | 46.6 | 25.984 |
| 700 | 22.5052 | 49.7 | 56.8 | 46.7 | 26.317 |
| 800 | 22.6357 | 47.9 | 59.0 | 46.8 | 26.653 |
| 900 | 22.7726 | 46.2 | 61.4 | 46.8 | 27.006 |
| 1000 | 22.9159 | 44.4 | 64.0 | 46.9 | 27.385 |

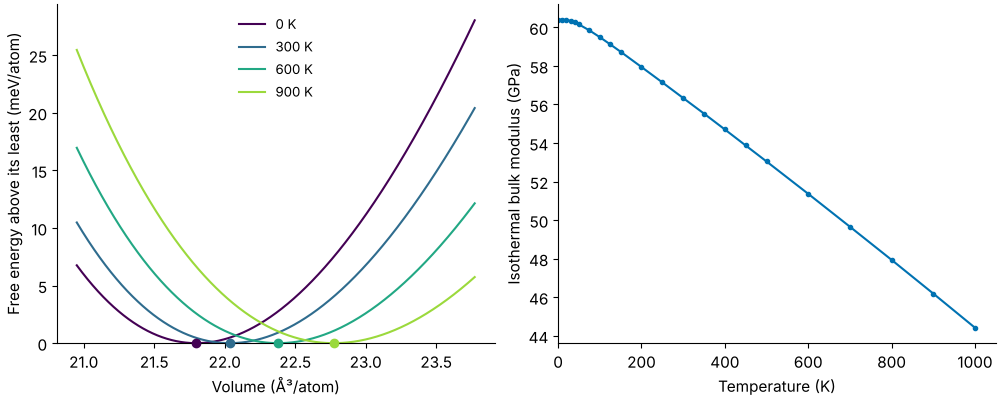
The fitted quasi-harmonic free energy of S3 against volume, each curve measured from its own lowest value, with a dot on each minimum that lies inside the range (left). The bulk modulus is the curvature at the minimum (right).

### Error bars

The first-order calculation was repeated with a supercell of 800 atoms, a mesh of 12×6×2 and strains of ±1.0%. Its lowest mode is 0.33 THz. At 300 K the two runs give the following.

| Run | α along a (10⁻⁶/K) | along b | along c | α volume | γ = αBV/Cv | Static B (GPa) | Cp (J/(K mol of atoms)) | Entropy (J/(K mol of atoms)) |
| --- | --- | --- | --- | --- | --- | --- | --- | --- |
| Main | 17.06 | 16.33 | 11.86 | 45.50 | 1.52 | 61.34 | 24.58 | 40.33 |
| Repeated | 15.88 | 17.08 | 11.96 | 44.99 | 1.50 | 61.28 | 24.57 | 40.33 |

The fit over volume was repeated without an outer volume.

| Fit | B (GPa) | α volume (10⁻⁶/K) |
| --- | --- | --- |
| All volumes | 56.33 | 48.59 |
| Without the smallest | 56.56 | 48.65 |
| Without the largest | 56.33 | 48.60 |

The potential was tested against r²SCAN+rVV10 in a cell of 40 atoms of S3, at rest and with every atom moved at random by about 0.06 Å along each axis, one way and then the opposite way. The part of the forces that changes sign is harmonic, and the part that keeps its sign is anharmonic.

| Part | DFT's rms force (eV/Å) | The potential's over DFT's, by least squares | Rms miss |
| --- | --- | --- | --- |
| Harmonic | 0.4697 | 1.01 | 6% |
| Anharmonic | 0.0711 | 0.96 | 18% |

Scaling each set of constants to match DFT gives a further row. The expansion goes as the cubic constants over the square of the harmonic ones, γ as their plain ratio, B as the harmonic ones, and the entropy as −1.5R times their logarithm.

| Value | Source | Arithmetic | Change |
| --- | --- | --- | --- |
| Volume expansion, first order (10⁻⁶/K) | supercell, mesh and strain | 44.99 − 45.50 | −0.51 |
| Volume expansion, first order (10⁻⁶/K) | the two theories | 48.59 − 45.50 | 3.09 |
| Volume expansion, first order (10⁻⁶/K) | the overall force ratio to DFT | 45.50 × (1.01²/0.96 − 1) | 2.85 |
| Volume expansion, quasi-harmonic over volume (10⁻⁶/K) | the two theories | 45.50 − 48.59 | −3.09 |
| Volume expansion, quasi-harmonic over volume (10⁻⁶/K) | the fit's range | 48.65 − 48.59 | 0.06 |
| Volume expansion, quasi-harmonic over volume (10⁻⁶/K) | the overall force ratio to DFT | 48.59 × (1.01²/0.96 − 1) | 3.04 |
| Grüneisen parameter, αBV/Cv | supercell, mesh and strain | 1.50 − 1.52 | −0.02 |
| Grüneisen parameter, αBV/Cv | the two theories | 3.09 × 0.0333, which is BV/Cv in 10⁶ K | 0.10 |
| Grüneisen parameter, αBV/Cv | the overall force ratio to DFT | 1.52 × (1.01/0.96 − 1) | 0.08 |
| Cp (J/(K mol of atoms)) | supercell, mesh and strain | 24.57 − 24.58 | −0.01 |
| Cp (J/(K mol of atoms)) | the expansion's bar | 2 × 4.23/45.50 × 0.50, which is Cp − Cv | 0.09 |
| Vibrational entropy (J/(K mol of atoms)) | supercell, mesh and strain | 40.33 − 40.33 | 0.00 |
| Vibrational entropy (J/(K mol of atoms)) | the overall force ratio to DFT | 1.5R × ln 1.01 | 0.12 |
| Static bulk modulus (GPa) | supercell, mesh and strain | 61.28 − 61.34 | −0.06 |
| Static bulk modulus (GPa) | the overall force ratio to DFT | 61.34 × (1/1.01 − 1) | −0.61 |
| Bulk modulus, quasi-harmonic over volume (GPa) | the fit's range | 56.56 − 56.33 | 0.23 |
| Bulk modulus, quasi-harmonic over volume (GPa) | the overall force ratio to DFT | 56.33 × (1/1.01 − 1) | −0.56 |

A value's bar is the root of the sum of the squares of its changes, and at least one in the last place that is printed.

## The polymorph's values

| At 300 K | Value | Error bar | The bar covers |
| --- | --- | --- | --- |
| Volume expansion, first order (10⁻⁶/K) | 45.5 | ±4.2 | supercell, mesh and strain; the two theories; the overall force ratio to DFT |
| Volume expansion, quasi-harmonic over volume (10⁻⁶/K) | 48.6 | ±4.3 | the two theories; the fit's range; the overall force ratio to DFT |
| Grüneisen parameter, αBV/Cv | 1.52 | ±0.13 | supercell, mesh and strain; the two theories; the overall force ratio to DFT |
| Cp (J/(K mol of atoms)) | 24.58 | ±0.09 | supercell, mesh and strain; the expansion's bar |
| Vibrational entropy (J/(K mol of atoms)) | 40.33 | ±0.12 | supercell, mesh and strain; the overall force ratio to DFT |
| Static bulk modulus (GPa) | 61.3 | ±0.6 | supercell, mesh and strain; the overall force ratio to DFT |
| Bulk modulus, quasi-harmonic over volume (GPa) | 56.3 | ±0.6 | the fit's range; the overall force ratio to DFT |
| Cp (J/(g K)) | 0.241 | ±0.001 | supercell, mesh and strain; the expansion's bar |
| Debye temperature of the hot limit, from the mean square frequency (K) | 254 | not calculated | nothing |

The linear expansion of S3 at 300 K, to first order and in 10⁻⁶/K, is:

| Run | Along a | Along b | Along c | Least principal value | Middle | Greatest |
| --- | --- | --- | --- | --- | --- | --- |
| Main | 17.1 | 16.3 | 11.9 | 11.4 | 16.3 | 17.8 |
| Repeated with other settings | 15.9 | 17.1 | 12.0 | 11.9 | 16.0 | 17.1 |

No bar covers anharmonicity beyond the quasi-harmonic level or the functional's error. The test against DFT enters only as overall ratios of the forces in a fixed cell, and strains nothing, so the potential's error can be far over these bars, most of all in the bulk modulus. Values above room temperature assume that the phase survives. The electrons' heat capacity is left out.
